# The vibrations of YbUCr2Se6

The nominal charges in YbUCr2Se6 are Yb +3, U +3, Cr +3 and Se -2. These are the harmonic vibrations of its low states, in the open learned potential PET-OMat (pet-omat-s v1.0.0), an open potential that learned PBE.

## S1, at 0.0 meV/atom

Harmonic phonons, in a supercell of 120 atoms: the mean frequency is 4.07 THz and the highest 7.18 THz.
At the few wave vectors tested for instability, no mode lies below 0.3i THz.
The zero-point energy is 25.3 meV/atom. The vibrational free energy is -40.8 meV/atom at 300 K and -382.2 at 900 K, with entropies of 4.70 and 7.94 k per atom.

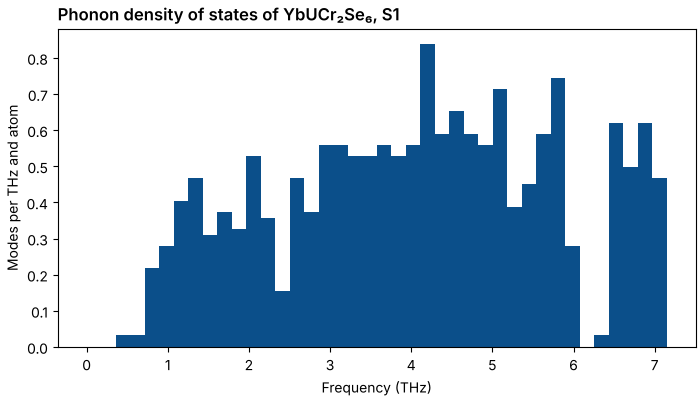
The harmonic phonon density of states of S1, from a supercell of 120 atoms in the learned potential. The mean frequency is 4.07 THz, and the highest at the wave vectors sampled for this plot is 7.15 THz.
